# The melt: density, structure, diffusion, conductivity and viscosity: BaMgZnCd2O5, polymorph F1

The nominal charges in BaMgZnCd2O5 are Ba +2, Mg +2, Zn +2, Cd +2 and O -2.

Classical molecular dynamics of the melt in a learned interatomic potential, with diffusion from mean squared displacements and viscosity from the Green–Kubo relation. A melt has no memory of a polymorph, so this holds for the composition. The box holds 240 atoms for 82 ps, so the melt cannot part into two liquids or lose a gas as a real one might, and diffusion in so small a box is somewhat too slow. The nuclei are classical, and the potential has no explicit electrons.

A box of 240 atoms was melted at 2840 K and drawn out into a cube. Copies were run at 1.05, 1.2 and 1.35 times 2130 K, from which a slab of polymorph F1 showed signs of melting beside its melt in the runs on the crystal. The melting point may lie well below that. Each settled for 12 ps and was measured for 20 ps at zero pressure, and then ran for 50 ps at its mean volume with a weak thermostat. The time step was 2 fs.

A run is left out if it swelled to over 2.5 times the volume of the crystal at rest, as when something boils off, or if its volume drifted steadily by over 6% from the first three tenths of the measured stretch to the last three. So is any run hotter than one that swelled.

| T (K) | Volume over the crystal's | Drift (%) | Kept |
| --- | --- | --- | --- |
| 2240 | 1.32 ± 0.01 | -0.4 | yes |
| 2560 | 1.37 ± 0.01 | 0.5 | yes |
| 2880 | 1.39 ± 0.03 | 2.2 | yes |

## Density and heat capacity

The enthalpy is measured from the crystal at rest, whose volume is 13.41 Å³ per atom. Errors are from five blocks, and are doubled, since a melt's blocks are correlated. The density is 1.66054 × 53.184/V, where 53.184 is the mean atomic mass.

| T set (K) | T found (K) | Enthalpy (meV/atom) | V (Å³/atom) | Density (g/cm³) |
| --- | --- | --- | --- | --- |
| 2240 | 2247 | 857.9 ± 20.6 | 17.68 ± 0.19 | 4.995 ± 0.054 |
| 2560 | 2630 | 997.7 ± 17.6 | 18.31 ± 0.15 | 4.824 ± 0.041 |
| 2880 | 2812 | 1077.4 ± 24.1 | 18.67 ± 0.35 | 4.729 ± 0.088 |

A melt that is still settling, or boiling, shows a drift. These are successive tenths of each measured stretch, as the enthalpy and V.

| Tenth | 2240 K | 2560 K | 2880 K |
| --- | --- | --- | --- |
| 1 | 876.7, 17.91 | 979.6, 18.07 | 1064.3, 18.57 |
| 2 | 902.6, 17.95 | 1011.3, 18.08 | 1036.9, 18.37 |
| 3 | 868.8, 17.41 | 982.1, 18.37 | 1066.9, 18.48 |
| 4 | 862.1, 17.61 | 1005.4, 18.21 | 1050.1, 18.19 |
| 5 | 855.7, 17.67 | 1045.3, 18.59 | 1098.0, 18.42 |
| 6 | 856.5, 17.68 | 1017.9, 18.52 | 1088.4, 18.78 |
| 7 | 824.6, 17.50 | 1000.2, 18.45 | 1123.3, 19.30 |
| 8 | 827.3, 17.36 | 971.3, 18.13 | 1109.1, 19.37 |
| 9 | 842.3, 17.97 | 944.0, 17.79 | 1053.3, 18.52 |
| 10 | 862.7, 17.74 | 1020.1, 18.87 | 1083.5, 18.74 |

A straight line's slope is Σ (T − T̄) y / Σ (T − T̄)², with the temperatures found, and its error is from the points' errors or their scatter, whichever is larger. With y = ln V the expansion is 15.97/166346 = 96 ± 35 × 10⁻⁶/K, and with y the enthalpy the heat capacity is 64007/166346 = 0.3848 meV/K per atom, or 4.47 ± 0.62 k.

## Structure

g(r) is the density of one element's atoms at a distance r from another's, over their mean density. It was gathered in steps of 0.05 Å, and is printed in steps of 0.1 Å from the first that isn't empty.

At 2240 K:

| r (Å) | O–O | O–Mg | O–Zn | O–Cd | O–Ba | Mg–Mg | Mg–Zn | Mg–Cd | Mg–Ba | Zn–Zn | Zn–Cd | Zn–Ba | Cd–Cd | Cd–Ba | Ba–Ba |
| --- | --- | --- | --- | --- | --- | --- | --- | --- | --- | --- | --- | --- | --- | --- | --- |
| 1.55 | 0 | 0 | 0.02 | 0 | 0 | 0 | 0 | 0 | 0 | 0 | 0 | 0 | 0 | 0 | 0 |
| 1.65 | 0 | 0.30 | 0.51 | 0 | 0 | 0 | 0 | 0 | 0 | 0 | 0 | 0 | 0 | 0 | 0 |
| 1.75 | 0 | 1.93 | 2.81 | 0.02 | 0 | 0 | 0 | 0 | 0 | 0 | 0 | 0 | 0 | 0 | 0 |
| 1.85 | 0 | 4.71 | 5.12 | 0.39 | 0 | 0 | 0 | 0 | 0 | 0 | 0 | 0 | 0 | 0 | 0 |
| 1.95 | 0 | 6.03 | 5.49 | 1.77 | 0 | 0 | 0 | 0 | 0 | 0 | 0 | 0 | 0 | 0 | 0 |
| 2.05 | 0 | 4.90 | 3.95 | 3.61 | 0.05 | 0 | 0 | 0 | 0 | 0 | 0 | 0 | 0 | 0 | 0 |
| 2.15 | 0 | 3.27 | 2.71 | 4.20 | 0.30 | 0 | 0 | 0 | 0 | 0.02 | 0 | 0 | 0 | 0 | 0 |
| 2.25 | 0.01 | 2.20 | 1.57 | 3.55 | 0.77 | 0.02 | 0.03 | 0 | 0 | 0.04 | 0.01 | 0 | 0 | 0 | 0 |
| 2.35 | 0.04 | 1.27 | 1.03 | 2.63 | 1.52 | 0.13 | 0.20 | 0.03 | 0 | 0.32 | 0.07 | 0 | 0.01 | 0 | 0 |
| 2.45 | 0.10 | 0.90 | 0.69 | 1.86 | 2.31 | 0.33 | 0.41 | 0.12 | 0 | 0.48 | 0.31 | 0 | 0.05 | 0 | 0 |
| 2.55 | 0.24 | 0.49 | 0.56 | 1.25 | 2.55 | 0.65 | 0.82 | 0.31 | 0 | 0.92 | 0.47 | 0.03 | 0.14 | 0 | 0 |
| 2.65 | 0.45 | 0.46 | 0.46 | 0.94 | 2.47 | 1.12 | 1.30 | 0.68 | 0 | 1.44 | 0.82 | 0.07 | 0.37 | 0.01 | 0 |
| 2.75 | 0.77 | 0.39 | 0.37 | 0.77 | 2.16 | 1.40 | 1.58 | 1.08 | 0.09 | 1.51 | 1.32 | 0.15 | 0.63 | 0.03 | 0 |
| 2.85 | 1.08 | 0.34 | 0.39 | 0.62 | 1.89 | 1.91 | 2.09 | 1.40 | 0.28 | 1.76 | 1.60 | 0.29 | 1.01 | 0.12 | 0.01 |
| 2.95 | 1.35 | 0.34 | 0.33 | 0.60 | 1.59 | 2.32 | 1.94 | 1.87 | 0.44 | 1.84 | 1.87 | 0.47 | 1.29 | 0.32 | 0.01 |
| 3.05 | 1.60 | 0.30 | 0.36 | 0.51 | 1.30 | 2.11 | 1.94 | 1.94 | 0.63 | 1.88 | 1.95 | 0.87 | 1.54 | 0.56 | 0.06 |
| 3.15 | 1.74 | 0.32 | 0.43 | 0.51 | 1.11 | 2.10 | 1.99 | 2.03 | 1.06 | 1.65 | 2.02 | 1.27 | 1.70 | 0.88 | 0.09 |
| 3.25 | 1.81 | 0.36 | 0.43 | 0.50 | 0.94 | 1.98 | 1.74 | 2.09 | 1.42 | 1.71 | 1.99 | 1.64 | 1.80 | 1.16 | 0.22 |
| 3.35 | 1.84 | 0.41 | 0.49 | 0.52 | 0.84 | 2.14 | 1.71 | 1.85 | 1.60 | 1.50 | 1.96 | 1.74 | 1.84 | 1.56 | 0.46 |
| 3.45 | 1.79 | 0.45 | 0.57 | 0.55 | 0.76 | 2.02 | 1.49 | 1.84 | 1.78 | 1.36 | 1.79 | 1.85 | 1.78 | 1.65 | 0.54 |
| 3.55 | 1.69 | 0.51 | 0.61 | 0.58 | 0.70 | 1.68 | 1.56 | 1.65 | 2.10 | 1.41 | 1.57 | 1.88 | 1.59 | 1.90 | 1.03 |
| 3.65 | 1.55 | 0.64 | 0.69 | 0.61 | 0.66 | 1.80 | 1.30 | 1.48 | 1.94 | 1.14 | 1.52 | 1.80 | 1.52 | 2.01 | 1.24 |
| 3.75 | 1.39 | 0.72 | 0.79 | 0.64 | 0.65 | 1.29 | 1.17 | 1.35 | 2.02 | 1.03 | 1.33 | 1.60 | 1.42 | 1.85 | 1.64 |
| 3.85 | 1.27 | 0.75 | 0.84 | 0.73 | 0.61 | 1.23 | 0.97 | 1.27 | 1.58 | 1.04 | 1.20 | 1.68 | 1.29 | 1.86 | 1.59 |
| 3.95 | 1.15 | 0.85 | 0.96 | 0.76 | 0.61 | 1.14 | 0.85 | 1.08 | 1.54 | 0.72 | 1.01 | 1.50 | 1.20 | 1.78 | 1.65 |
| 4.05 | 1.03 | 0.94 | 1.01 | 0.84 | 0.59 | 0.87 | 0.76 | 1.00 | 1.62 | 0.90 | 0.91 | 1.39 | 1.07 | 1.57 | 1.82 |
| 4.15 | 0.92 | 1.06 | 1.10 | 0.90 | 0.68 | 0.78 | 0.64 | 0.87 | 1.38 | 0.78 | 0.84 | 1.33 | 0.98 | 1.43 | 1.76 |
| 4.25 | 0.86 | 1.13 | 1.14 | 0.99 | 0.70 | 0.57 | 0.53 | 0.81 | 1.17 | 0.62 | 0.82 | 1.15 | 0.88 | 1.27 | 1.73 |
| 4.35 | 0.79 | 1.22 | 1.25 | 1.06 | 0.72 | 0.61 | 0.51 | 0.74 | 1.16 | 0.63 | 0.79 | 1.12 | 0.85 | 1.27 | 1.61 |
| 4.45 | 0.73 | 1.34 | 1.29 | 1.11 | 0.79 | 0.58 | 0.52 | 0.68 | 1.00 | 0.71 | 0.68 | 0.94 | 0.75 | 1.14 | 1.45 |
| 4.55 | 0.73 | 1.39 | 1.35 | 1.18 | 0.86 | 0.46 | 0.51 | 0.64 | 1.00 | 0.70 | 0.68 | 0.97 | 0.69 | 1.04 | 1.39 |
| 4.65 | 0.69 | 1.40 | 1.38 | 1.26 | 0.89 | 0.51 | 0.58 | 0.54 | 0.87 | 0.68 | 0.67 | 0.80 | 0.73 | 0.97 | 1.05 |
| 4.75 | 0.71 | 1.40 | 1.31 | 1.32 | 0.98 | 0.50 | 0.63 | 0.62 | 0.82 | 0.68 | 0.67 | 0.82 | 0.69 | 0.90 | 1.11 |
| 4.85 | 0.71 | 1.37 | 1.32 | 1.28 | 1.06 | 0.53 | 0.63 | 0.64 | 0.68 | 0.72 | 0.66 | 0.79 | 0.70 | 0.84 | 0.99 |
| 4.95 | 0.73 | 1.30 | 1.29 | 1.28 | 1.09 | 0.68 | 0.65 | 0.68 | 0.72 | 0.85 | 0.72 | 0.78 | 0.71 | 0.79 | 0.83 |
| 5.05 | 0.78 | 1.24 | 1.23 | 1.25 | 1.18 | 0.64 | 0.75 | 0.68 | 0.74 | 0.89 | 0.76 | 0.71 | 0.68 | 0.74 | 0.85 |
| 5.15 | 0.81 | 1.21 | 1.13 | 1.20 | 1.23 | 0.69 | 0.83 | 0.76 | 0.66 | 0.88 | 0.82 | 0.68 | 0.78 | 0.73 | 0.80 |
| 5.25 | 0.84 | 1.09 | 1.06 | 1.19 | 1.21 | 0.83 | 0.86 | 0.81 | 0.70 | 1.02 | 0.86 | 0.68 | 0.72 | 0.72 | 0.81 |
| 5.35 | 0.90 | 1.03 | 0.99 | 1.15 | 1.25 | 0.89 | 0.95 | 0.86 | 0.72 | 1.08 | 0.93 | 0.74 | 0.80 | 0.79 | 0.79 |
| 5.45 | 0.96 | 0.99 | 0.98 | 1.08 | 1.28 | 0.94 | 1.05 | 0.97 | 0.76 | 1.03 | 1.02 | 0.71 | 0.81 | 0.77 | 0.71 |
| 5.55 | 0.98 | 0.93 | 0.93 | 1.03 | 1.26 | 1.01 | 1.11 | 1.01 | 0.77 | 1.11 | 1.02 | 0.77 | 0.88 | 0.71 | 0.74 |
| 5.65 | 1.04 | 0.92 | 0.89 | 0.99 | 1.20 | 1.17 | 1.10 | 1.05 | 0.81 | 1.18 | 1.10 | 0.80 | 0.89 | 0.74 | 0.80 |
| 5.75 | 1.08 | 0.83 | 0.88 | 0.95 | 1.15 | 1.17 | 1.18 | 1.15 | 0.92 | 1.14 | 1.14 | 0.80 | 1.03 | 0.85 | 0.76 |
| 5.85 | 1.10 | 0.85 | 0.85 | 0.91 | 1.12 | 1.18 | 1.33 | 1.11 | 0.92 | 1.09 | 1.14 | 0.94 | 1.02 | 0.89 | 0.75 |
| 5.95 | 1.12 | 0.83 | 0.84 | 0.90 | 1.08 | 1.21 | 1.30 | 1.17 | 0.98 | 1.30 | 1.21 | 0.96 | 1.12 | 0.93 | 0.76 |

At 2560 K:

| r (Å) | O–O | O–Mg | O–Zn | O–Cd | O–Ba | Mg–Mg | Mg–Zn | Mg–Cd | Mg–Ba | Zn–Zn | Zn–Cd | Zn–Ba | Cd–Cd | Cd–Ba | Ba–Ba |
| --- | --- | --- | --- | --- | --- | --- | --- | --- | --- | --- | --- | --- | --- | --- | --- |
| 1.35 | 0.01 | 0 | 0 | 0 | 0 | 0 | 0 | 0 | 0 | 0 | 0 | 0 | 0 | 0 | 0 |
| 1.45 | 0.03 | 0 | 0 | 0 | 0 | 0 | 0 | 0 | 0 | 0 | 0 | 0 | 0 | 0 | 0 |
| 1.55 | 0.02 | 0.04 | 0.03 | 0 | 0 | 0 | 0 | 0 | 0 | 0 | 0 | 0 | 0 | 0 | 0 |
| 1.65 | 0.02 | 0.37 | 0.69 | 0 | 0 | 0 | 0 | 0 | 0 | 0 | 0 | 0 | 0 | 0 | 0 |
| 1.75 | 0.01 | 2.39 | 3.11 | 0.04 | 0 | 0 | 0 | 0 | 0 | 0 | 0 | 0 | 0 | 0 | 0 |
| 1.85 | 0 | 4.70 | 5.22 | 0.52 | 0 | 0 | 0 | 0 | 0 | 0 | 0 | 0 | 0 | 0 | 0 |
| 1.95 | 0 | 5.53 | 5.21 | 1.92 | 0.01 | 0 | 0 | 0 | 0 | 0.02 | 0 | 0 | 0 | 0 | 0 |
| 2.05 | 0 | 4.77 | 3.94 | 3.43 | 0.06 | 0 | 0 | 0 | 0 | 0 | 0 | 0 | 0 | 0 | 0 |
| 2.15 | 0.01 | 3.32 | 2.47 | 3.95 | 0.34 | 0 | 0.01 | 0 | 0 | 0.06 | 0.01 | 0 | 0 | 0 | 0 |
| 2.25 | 0.02 | 2.09 | 1.61 | 3.42 | 0.91 | 0.04 | 0.06 | 0.01 | 0 | 0.13 | 0.03 | 0 | 0 | 0 | 0 |
| 2.35 | 0.06 | 1.42 | 1.08 | 2.56 | 1.69 | 0.07 | 0.24 | 0.04 | 0.01 | 0.23 | 0.11 | 0 | 0.02 | 0 | 0 |
| 2.45 | 0.16 | 0.88 | 0.76 | 1.83 | 2.20 | 0.34 | 0.56 | 0.15 | 0 | 0.55 | 0.27 | 0 | 0.10 | 0 | 0 |
| 2.55 | 0.30 | 0.66 | 0.56 | 1.34 | 2.42 | 1.02 | 0.84 | 0.37 | 0.01 | 0.88 | 0.52 | 0.01 | 0.28 | 0 | 0 |
| 2.65 | 0.48 | 0.54 | 0.52 | 1.05 | 2.44 | 1.02 | 1.43 | 0.70 | 0.05 | 1.40 | 0.76 | 0.05 | 0.45 | 0.01 | 0 |
| 2.75 | 0.77 | 0.42 | 0.45 | 0.84 | 2.13 | 1.34 | 1.51 | 1.01 | 0.13 | 1.55 | 1.14 | 0.18 | 0.76 | 0.05 | 0 |
| 2.85 | 1.06 | 0.39 | 0.39 | 0.65 | 1.85 | 1.59 | 1.96 | 1.41 | 0.18 | 1.85 | 1.46 | 0.27 | 1.12 | 0.15 | 0 |
| 2.95 | 1.29 | 0.32 | 0.35 | 0.62 | 1.54 | 1.95 | 2.08 | 1.61 | 0.41 | 1.94 | 1.67 | 0.73 | 1.47 | 0.37 | 0.01 |
| 3.05 | 1.52 | 0.35 | 0.43 | 0.53 | 1.33 | 1.84 | 2.15 | 1.85 | 0.87 | 1.74 | 1.69 | 0.97 | 1.62 | 0.55 | 0.07 |
| 3.15 | 1.68 | 0.37 | 0.42 | 0.51 | 1.10 | 2.01 | 1.90 | 1.78 | 1.13 | 1.80 | 1.68 | 1.30 | 1.72 | 0.86 | 0.17 |
| 3.25 | 1.75 | 0.38 | 0.46 | 0.53 | 0.96 | 1.57 | 2.19 | 1.86 | 1.33 | 1.61 | 1.86 | 1.72 | 1.73 | 1.29 | 0.30 |
| 3.35 | 1.76 | 0.44 | 0.50 | 0.52 | 0.87 | 1.81 | 1.84 | 1.88 | 1.68 | 1.68 | 1.60 | 1.79 | 1.82 | 1.44 | 0.53 |
| 3.45 | 1.73 | 0.44 | 0.54 | 0.53 | 0.80 | 1.66 | 1.71 | 1.62 | 1.93 | 1.45 | 1.69 | 1.86 | 1.74 | 1.56 | 0.66 |
| 3.55 | 1.62 | 0.50 | 0.63 | 0.59 | 0.72 | 1.44 | 1.67 | 1.60 | 1.92 | 1.48 | 1.46 | 1.74 | 1.60 | 1.84 | 0.85 |
| 3.65 | 1.47 | 0.60 | 0.70 | 0.62 | 0.68 | 1.47 | 1.41 | 1.44 | 2.11 | 1.21 | 1.38 | 1.71 | 1.48 | 1.78 | 1.08 |
| 3.75 | 1.37 | 0.67 | 0.75 | 0.65 | 0.62 | 1.18 | 1.26 | 1.40 | 1.87 | 1.11 | 1.36 | 1.77 | 1.39 | 1.78 | 1.17 |
| 3.85 | 1.29 | 0.68 | 0.82 | 0.71 | 0.63 | 1.11 | 1.13 | 1.22 | 1.76 | 0.90 | 1.23 | 1.49 | 1.23 | 1.70 | 1.51 |
| 3.95 | 1.15 | 0.86 | 0.92 | 0.77 | 0.69 | 0.97 | 0.99 | 1.12 | 1.64 | 0.85 | 1.06 | 1.44 | 1.21 | 1.83 | 1.55 |
| 4.05 | 1.06 | 0.91 | 1.01 | 0.84 | 0.67 | 0.76 | 0.74 | 1.01 | 1.64 | 0.69 | 0.91 | 1.50 | 1.09 | 1.63 | 1.63 |
| 4.15 | 0.98 | 1.03 | 1.10 | 0.89 | 0.70 | 0.72 | 0.70 | 0.86 | 1.40 | 0.78 | 0.79 | 1.37 | 1.02 | 1.44 | 1.45 |
| 4.25 | 0.92 | 1.10 | 1.18 | 0.94 | 0.73 | 0.64 | 0.72 | 0.82 | 1.31 | 0.79 | 0.76 | 1.20 | 0.95 | 1.38 | 1.39 |
| 4.35 | 0.83 | 1.15 | 1.24 | 1.02 | 0.75 | 0.64 | 0.66 | 0.77 | 1.15 | 0.51 | 0.77 | 1.13 | 0.93 | 1.31 | 1.46 |
| 4.45 | 0.78 | 1.25 | 1.25 | 1.10 | 0.80 | 0.58 | 0.60 | 0.64 | 1.14 | 0.69 | 0.73 | 1.08 | 0.83 | 1.14 | 1.43 |
| 4.55 | 0.77 | 1.32 | 1.29 | 1.17 | 0.87 | 0.60 | 0.64 | 0.69 | 1.07 | 0.64 | 0.70 | 0.92 | 0.80 | 1.07 | 1.27 |
| 4.65 | 0.73 | 1.31 | 1.30 | 1.21 | 0.91 | 0.55 | 0.66 | 0.61 | 1.03 | 0.67 | 0.69 | 0.88 | 0.71 | 1.03 | 1.08 |
| 4.75 | 0.74 | 1.37 | 1.35 | 1.23 | 1.00 | 0.49 | 0.63 | 0.64 | 0.93 | 0.67 | 0.71 | 0.87 | 0.78 | 1.02 | 1.06 |
| 4.85 | 0.76 | 1.36 | 1.29 | 1.26 | 1.08 | 0.51 | 0.74 | 0.67 | 0.76 | 0.78 | 0.71 | 0.77 | 0.75 | 0.90 | 1.01 |
| 4.95 | 0.76 | 1.30 | 1.26 | 1.27 | 1.13 | 0.74 | 0.70 | 0.65 | 0.81 | 0.88 | 0.72 | 0.78 | 0.66 | 0.88 | 0.84 |
| 5.05 | 0.79 | 1.20 | 1.18 | 1.26 | 1.20 | 0.67 | 0.76 | 0.70 | 0.76 | 0.69 | 0.76 | 0.79 | 0.72 | 0.79 | 0.85 |
| 5.15 | 0.80 | 1.23 | 1.18 | 1.21 | 1.20 | 0.72 | 0.85 | 0.70 | 0.71 | 0.79 | 0.82 | 0.75 | 0.72 | 0.82 | 0.84 |
| 5.25 | 0.86 | 1.15 | 1.10 | 1.16 | 1.23 | 0.85 | 0.93 | 0.78 | 0.80 | 0.94 | 0.86 | 0.71 | 0.78 | 0.79 | 0.79 |
| 5.35 | 0.88 | 1.10 | 1.03 | 1.12 | 1.23 | 0.94 | 1.00 | 0.83 | 0.76 | 0.95 | 0.93 | 0.75 | 0.79 | 0.78 | 0.75 |
| 5.45 | 0.90 | 1.01 | 1.00 | 1.08 | 1.21 | 0.91 | 1.01 | 0.90 | 0.73 | 1.07 | 0.93 | 0.76 | 0.78 | 0.81 | 0.66 |
| 5.55 | 0.96 | 0.94 | 0.93 | 1.04 | 1.24 | 1.12 | 1.03 | 0.94 | 0.80 | 1.02 | 0.98 | 0.76 | 0.84 | 0.86 | 0.80 |
| 5.65 | 0.99 | 0.91 | 0.93 | 1.00 | 1.15 | 1.01 | 1.04 | 0.98 | 0.78 | 1.11 | 1.11 | 0.85 | 0.90 | 0.83 | 0.80 |
| 5.75 | 1.05 | 0.88 | 0.88 | 0.97 | 1.13 | 1.29 | 1.21 | 1.11 | 0.87 | 1.16 | 1.11 | 0.89 | 0.99 | 0.84 | 0.77 |
| 5.85 | 1.07 | 0.86 | 0.84 | 0.93 | 1.09 | 1.19 | 1.18 | 1.11 | 0.89 | 1.24 | 1.16 | 0.92 | 0.99 | 0.83 | 0.78 |
| 5.95 | 1.09 | 0.86 | 0.85 | 0.93 | 1.08 | 1.15 | 1.25 | 1.13 | 0.97 | 1.21 | 1.13 | 0.91 | 1.06 | 0.88 | 0.76 |

At 2880 K:

| r (Å) | O–O | O–Mg | O–Zn | O–Cd | O–Ba | Mg–Mg | Mg–Zn | Mg–Cd | Mg–Ba | Zn–Zn | Zn–Cd | Zn–Ba | Cd–Cd | Cd–Ba | Ba–Ba |
| --- | --- | --- | --- | --- | --- | --- | --- | --- | --- | --- | --- | --- | --- | --- | --- |
| 1.35 | 0.02 | 0 | 0 | 0 | 0 | 0 | 0 | 0 | 0 | 0 | 0 | 0 | 0 | 0 | 0 |
| 1.45 | 0.05 | 0 | 0 | 0 | 0 | 0 | 0 | 0 | 0 | 0 | 0 | 0 | 0 | 0 | 0 |
| 1.55 | 0.05 | 0.03 | 0.07 | 0 | 0 | 0 | 0 | 0 | 0 | 0 | 0 | 0 | 0 | 0 | 0 |
| 1.65 | 0.03 | 0.60 | 0.97 | 0 | 0 | 0 | 0 | 0 | 0 | 0 | 0 | 0 | 0 | 0 | 0 |
| 1.75 | 0.01 | 2.40 | 3.26 | 0.06 | 0 | 0 | 0 | 0 | 0 | 0 | 0 | 0 | 0 | 0 | 0 |
| 1.85 | 0.01 | 4.58 | 5.24 | 0.63 | 0 | 0 | 0 | 0 | 0 | 0 | 0 | 0 | 0 | 0 | 0 |
| 1.95 | 0 | 5.30 | 4.99 | 2.01 | 0.01 | 0 | 0 | 0 | 0 | 0 | 0 | 0 | 0 | 0 | 0 |
| 2.05 | 0.01 | 4.55 | 3.52 | 3.44 | 0.11 | 0 | 0 | 0 | 0 | 0 | 0 | 0 | 0 | 0 | 0 |
| 2.15 | 0.02 | 3.26 | 2.44 | 3.84 | 0.43 | 0 | 0.03 | 0 | 0 | 0.04 | 0.01 | 0 | 0 | 0 | 0 |
| 2.25 | 0.04 | 2.17 | 1.58 | 3.31 | 0.99 | 0 | 0.11 | 0.03 | 0 | 0.16 | 0.01 | 0 | 0 | 0 | 0 |
| 2.35 | 0.10 | 1.53 | 1.14 | 2.46 | 1.76 | 0.21 | 0.28 | 0.05 | 0 | 0.39 | 0.15 | 0 | 0.01 | 0 | 0 |
| 2.45 | 0.18 | 1.02 | 0.85 | 1.82 | 2.28 | 0.36 | 0.44 | 0.19 | 0 | 0.72 | 0.35 | 0 | 0.10 | 0 | 0 |
| 2.55 | 0.34 | 0.75 | 0.57 | 1.30 | 2.46 | 0.82 | 1.08 | 0.42 | 0.02 | 0.99 | 0.57 | 0.05 | 0.28 | 0 | 0 |
| 2.65 | 0.53 | 0.56 | 0.52 | 1.02 | 2.33 | 1.08 | 1.14 | 0.69 | 0.04 | 1.23 | 0.90 | 0.07 | 0.66 | 0.02 | 0 |
| 2.75 | 0.79 | 0.53 | 0.50 | 0.87 | 2.03 | 1.66 | 1.54 | 1.00 | 0.12 | 1.35 | 1.18 | 0.27 | 0.95 | 0.06 | 0.01 |
| 2.85 | 1.04 | 0.42 | 0.45 | 0.68 | 1.71 | 2.28 | 1.84 | 1.38 | 0.26 | 1.52 | 1.33 | 0.36 | 1.28 | 0.15 | 0 |
| 2.95 | 1.32 | 0.42 | 0.42 | 0.64 | 1.48 | 2.20 | 2.19 | 1.57 | 0.53 | 1.53 | 1.67 | 0.72 | 1.34 | 0.45 | 0.02 |
| 3.05 | 1.43 | 0.37 | 0.39 | 0.60 | 1.26 | 2.51 | 1.82 | 1.78 | 0.82 | 1.55 | 1.69 | 1.14 | 1.66 | 0.53 | 0.03 |
| 3.15 | 1.62 | 0.42 | 0.43 | 0.55 | 1.14 | 2.15 | 1.86 | 1.79 | 0.94 | 1.70 | 1.74 | 1.27 | 1.73 | 0.82 | 0.21 |
| 3.25 | 1.64 | 0.42 | 0.47 | 0.52 | 1.00 | 2.05 | 1.89 | 1.83 | 1.20 | 1.47 | 1.70 | 1.70 | 1.77 | 1.11 | 0.43 |
| 3.35 | 1.72 | 0.45 | 0.50 | 0.55 | 0.88 | 2.11 | 1.74 | 1.73 | 1.58 | 1.52 | 1.68 | 1.78 | 1.67 | 1.32 | 0.37 |
| 3.45 | 1.65 | 0.47 | 0.54 | 0.61 | 0.74 | 1.71 | 1.65 | 1.74 | 1.64 | 1.19 | 1.52 | 1.99 | 1.69 | 1.56 | 0.63 |
| 3.55 | 1.58 | 0.52 | 0.59 | 0.60 | 0.73 | 1.59 | 1.46 | 1.54 | 1.79 | 0.98 | 1.42 | 2.00 | 1.60 | 1.62 | 0.92 |
| 3.65 | 1.50 | 0.66 | 0.71 | 0.61 | 0.73 | 1.46 | 1.27 | 1.50 | 1.69 | 1.02 | 1.40 | 1.99 | 1.52 | 1.75 | 1.14 |
| 3.75 | 1.39 | 0.69 | 0.69 | 0.69 | 0.68 | 1.52 | 1.16 | 1.27 | 1.73 | 0.88 | 1.25 | 1.77 | 1.43 | 1.64 | 1.54 |
| 3.85 | 1.31 | 0.79 | 0.79 | 0.72 | 0.69 | 1.26 | 1.01 | 1.27 | 1.62 | 0.97 | 1.24 | 1.72 | 1.30 | 1.65 | 1.52 |
| 3.95 | 1.18 | 0.81 | 0.90 | 0.76 | 0.65 | 1.18 | 0.95 | 1.13 | 1.63 | 0.89 | 1.16 | 1.58 | 1.35 | 1.59 | 1.58 |
| 4.05 | 1.06 | 0.91 | 0.96 | 0.83 | 0.68 | 1.10 | 0.87 | 0.99 | 1.60 | 0.81 | 1.02 | 1.52 | 1.12 | 1.46 | 1.60 |
| 4.15 | 1.00 | 1.00 | 1.07 | 0.90 | 0.69 | 0.79 | 0.73 | 0.95 | 1.33 | 0.59 | 0.84 | 1.52 | 1.04 | 1.51 | 1.35 |
| 4.25 | 0.92 | 1.14 | 1.19 | 0.96 | 0.72 | 0.76 | 0.67 | 0.84 | 1.22 | 0.54 | 0.87 | 1.33 | 0.98 | 1.32 | 1.50 |
| 4.35 | 0.87 | 1.22 | 1.16 | 1.07 | 0.77 | 0.70 | 0.63 | 0.76 | 1.16 | 0.55 | 0.73 | 1.23 | 0.89 | 1.16 | 1.59 |
| 4.45 | 0.81 | 1.21 | 1.25 | 1.08 | 0.80 | 0.65 | 0.65 | 0.72 | 1.10 | 0.62 | 0.76 | 1.06 | 0.95 | 1.14 | 1.48 |
| 4.55 | 0.77 | 1.26 | 1.24 | 1.13 | 0.82 | 0.57 | 0.61 | 0.71 | 0.99 | 0.68 | 0.72 | 1.04 | 0.85 | 1.04 | 1.28 |
| 4.65 | 0.75 | 1.33 | 1.26 | 1.22 | 0.88 | 0.64 | 0.60 | 0.68 | 0.91 | 0.59 | 0.72 | 0.89 | 0.82 | 0.98 | 1.23 |
| 4.75 | 0.74 | 1.32 | 1.29 | 1.23 | 0.98 | 0.70 | 0.63 | 0.69 | 0.88 | 0.57 | 0.72 | 0.84 | 0.77 | 0.95 | 1.08 |
| 4.85 | 0.76 | 1.34 | 1.24 | 1.26 | 1.04 | 0.69 | 0.69 | 0.67 | 0.77 | 0.65 | 0.72 | 0.83 | 0.82 | 0.89 | 1.13 |
| 4.95 | 0.77 | 1.24 | 1.23 | 1.23 | 1.09 | 0.67 | 0.76 | 0.72 | 0.84 | 0.76 | 0.72 | 0.81 | 0.76 | 0.85 | 1.08 |
| 5.05 | 0.80 | 1.26 | 1.17 | 1.25 | 1.14 | 0.77 | 0.88 | 0.73 | 0.70 | 0.74 | 0.76 | 0.79 | 0.78 | 0.83 | 1.06 |
| 5.15 | 0.81 | 1.22 | 1.14 | 1.20 | 1.17 | 0.76 | 0.82 | 0.76 | 0.72 | 0.81 | 0.83 | 0.81 | 0.81 | 0.78 | 0.82 |
| 5.25 | 0.86 | 1.11 | 1.08 | 1.17 | 1.22 | 0.88 | 0.87 | 0.80 | 0.76 | 0.96 | 0.81 | 0.74 | 0.82 | 0.77 | 0.78 |
| 5.35 | 0.89 | 1.07 | 1.03 | 1.13 | 1.22 | 0.93 | 0.98 | 0.85 | 0.76 | 0.90 | 0.87 | 0.75 | 0.80 | 0.78 | 0.83 |
| 5.45 | 0.92 | 1.06 | 0.99 | 1.09 | 1.23 | 0.89 | 1.03 | 0.91 | 0.76 | 0.98 | 0.93 | 0.83 | 0.86 | 0.79 | 0.77 |
| 5.55 | 0.98 | 0.99 | 0.97 | 1.04 | 1.19 | 1.02 | 1.09 | 0.96 | 0.79 | 0.95 | 1.03 | 0.82 | 0.89 | 0.80 | 0.79 |
| 5.65 | 1.01 | 0.97 | 0.94 | 1.02 | 1.17 | 1.06 | 1.13 | 1.02 | 0.83 | 1.16 | 1.05 | 0.78 | 0.97 | 0.80 | 0.82 |
| 5.75 | 1.04 | 0.90 | 0.91 | 0.96 | 1.16 | 1.19 | 1.23 | 1.07 | 0.80 | 1.06 | 1.06 | 0.93 | 0.98 | 0.83 | 0.74 |
| 5.85 | 1.07 | 0.90 | 0.91 | 0.96 | 1.09 | 1.21 | 1.24 | 1.11 | 0.87 | 1.10 | 1.08 | 0.88 | 1.01 | 0.85 | 0.78 |
| 5.95 | 1.09 | 0.85 | 0.88 | 0.95 | 1.07 | 1.23 | 1.21 | 1.10 | 0.91 | 1.16 | 1.11 | 0.93 | 1.09 | 0.89 | 0.76 |

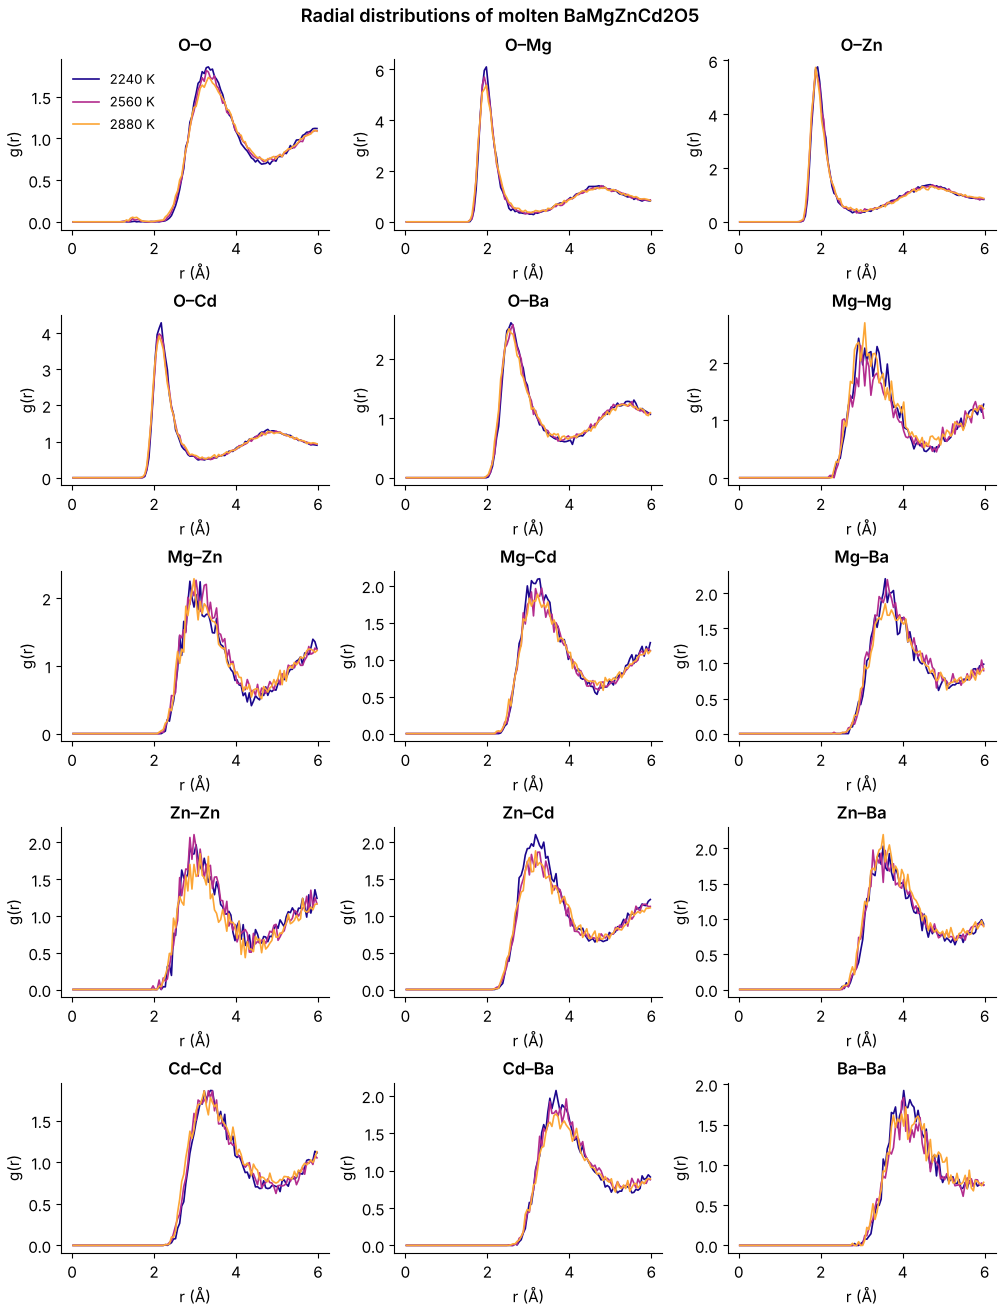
The radial distribution of each pair of elements in molten BaMgZnCd2O5, at 2240, 2560 and 2880 K.

The number of neighbours is the integral of 4πr²ρ g(r) out to the minimum after the first peak, on the finer steps. A peak under 0.8 doesn't count, and a pair is left out unless g(r), smoothed, then falls to under 1 and under 0.6 of the peak within the range gathered.

| T (K) | Pair | Peak (Å) | Height | Minimum (Å) | Of the second round the first | Of the first round the second |
| --- | --- | --- | --- | --- | --- | --- |
| 2240 | O–O | 3.33 | 1.9 | 4.70 | 11.78 | 11.78 |
| 2560 | O–O | 3.28 | 1.8 | 4.75 | 11.69 | 11.69 |
| 2880 | O–O | 3.33 | 1.7 | 4.75 | 11.48 | 11.48 |
| 2240 | O–Mg | 1.98 | 6.1 | 3.10 | 0.87 | 4.37 |
| 2560 | O–Mg | 1.93 | 5.7 | 3.00 | 0.84 | 4.18 |
| 2880 | O–Mg | 1.98 | 5.4 | 3.10 | 0.86 | 4.30 |
| 2240 | O–Zn | 1.93 | 5.8 | 3.00 | 0.79 | 3.95 |
| 2560 | O–Zn | 1.88 | 5.6 | 2.95 | 0.76 | 3.82 |
| 2880 | O–Zn | 1.88 | 5.7 | 3.05 | 0.78 | 3.89 |
| 2240 | O–Cd | 2.18 | 4.3 | 3.20 | 1.81 | 4.51 |
| 2560 | O–Cd | 2.12 | 4.0 | 3.20 | 1.75 | 4.37 |
| 2880 | O–Cd | 2.12 | 3.9 | 3.30 | 1.79 | 4.48 |
| 2240 | O–Ba | 2.58 | 2.6 | 3.90 | 1.38 | 6.91 |
| 2560 | O–Ba | 2.62 | 2.6 | 3.80 | 1.28 | 6.39 |
| 2880 | O–Ba | 2.53 | 2.5 | 4.00 | 1.39 | 6.95 |
| 2240 | Mg–Mg | 2.93 | 2.4 | 4.60 | 2.42 | 2.42 |
| 2560 | Mg–Mg | 2.98 | 2.3 | 4.80 | 2.27 | 2.27 |
| 2880 | Mg–Mg | 3.08 | 2.7 | 4.55 | 2.37 | 2.37 |
| 2240 | Mg–Zn | 2.88 | 2.2 | 4.40 | 1.99 | 1.99 |
| 2560 | Mg–Zn | 3.03 | 2.3 | 4.50 | 2.20 | 2.20 |
| 2880 | Mg–Zn | 2.98 | 2.3 | 4.65 | 2.18 | 2.18 |
| 2240 | Mg–Cd | 3.28 | 2.1 | 4.70 | 4.83 | 2.42 |
| 2560 | Mg–Cd | 3.33 | 2.0 | 4.70 | 4.56 | 2.28 |
| 2880 | Mg–Cd | 3.23 | 1.9 | 4.80 | 4.72 | 2.36 |
| 2240 | Mg–Ba | 3.58 | 2.2 | 5.20 | 3.18 | 3.18 |
| 2560 | Mg–Ba | 3.62 | 2.2 | 5.45 | 3.61 | 3.61 |
| 2880 | Mg–Ba | 3.58 | 1.9 | 5.15 | 2.92 | 2.92 |
| 2240 | Zn–Zn | 3.03 | 2.0 | 4.40 | 1.94 | 1.94 |
| 2560 | Zn–Zn | 2.98 | 2.1 | 4.40 | 1.91 | 1.91 |
| 2880 | Zn–Zn | 3.12 | 1.8 | 4.35 | 1.63 | 1.63 |
| 2240 | Zn–Cd | 3.18 | 2.1 | 4.85 | 5.25 | 2.63 |
| 2560 | Zn–Cd | 3.28 | 1.9 | 4.65 | 4.40 | 2.20 |
| 2880 | Zn–Cd | 3.18 | 1.9 | 4.80 | 4.69 | 2.34 |
| 2240 | Zn–Ba | 3.53 | 2.0 | 5.25 | 3.21 | 3.21 |
| 2560 | Zn–Ba | 3.28 | 2.0 | 5.30 | 3.26 | 3.26 |
| 2880 | Zn–Ba | 3.53 | 2.2 | 5.35 | 3.46 | 3.46 |
| 2240 | Cd–Cd | 3.38 | 1.9 | 4.85 | 5.02 | 5.02 |
| 2560 | Cd–Cd | 3.33 | 1.9 | 5.00 | 5.37 | 5.37 |
| 2880 | Cd–Cd | 3.23 | 1.9 | 5.00 | 5.49 | 5.49 |
| 2240 | Cd–Ba | 3.68 | 2.1 | 5.60 | 3.89 | 7.77 |
| 2560 | Cd–Ba | 3.53 | 1.9 | 5.35 | 3.44 | 6.88 |
| 2880 | Cd–Ba | 3.68 | 1.8 | 5.15 | 2.93 | 5.85 |
| 2240 | Ba–Ba | 4.03 | 1.9 | 5.50 | 3.53 | 3.53 |
| 2560 | Ba–Ba | 4.03 | 1.8 | 5.45 | 3.13 | 3.13 |
| 2880 | Ba–Ba | 4.08 | 1.7 | 5.75 | 3.76 | 3.76 |

The same integral, out to about a covalent bond's length, shows bonds between elements that were given negative nominal charges, which those charges don't allow for. The crystal's are counted for as many atoms. All runs began from one melt, so any beyond the crystal's may have formed while that was made.

| T (K) | Pair | Within (Å) | Bonds in the box |
| --- | --- | --- | --- |
| crystal at rest | O–O | 1.70 | 0.0 |
| 2880 | O–O | 1.70 | 0.7 |

## Diffusion

The mean squared displacement of O, in Å²:

| Time (ps) | 2240 K | 2560 K | 2880 K |
| --- | --- | --- | --- |
| 0.1 | 0.67 | 0.84 | 0.99 |
| 0.2 | 1.10 | 1.44 | 1.75 |
| 0.3 | 1.47 | 2.00 | 2.47 |
| 0.4 | 1.82 | 2.51 | 3.16 |
| 0.7 | 2.79 | 4.01 | 5.17 |
| 1.2 | 4.36 | 6.44 | 8.43 |
| 1.9 | 6.58 | 9.74 | 12.98 |
| 3.1 | 10.38 | 15.32 | 20.94 |
| 5.0 | 16.40 | 24.38 | 33.60 |
| 7.5 | 24.18 | 36.33 | 50.40 |
| 10.0 | 31.66 | 48.75 | 67.23 |
| 12.5 | 39.32 | 60.47 | 84.35 |
| 15.0 | 47.50 | 71.75 | 100.52 |
| 17.5 | 54.85 | 83.59 | 118.04 |
| 20.0 | 63.70 | 94.06 | 131.97 |

The mean squared displacement of Mg, in Å²:

| Time (ps) | 2240 K | 2560 K | 2880 K |
| --- | --- | --- | --- |
| 0.1 | 0.49 | 0.62 | 0.74 |
| 0.2 | 0.80 | 1.05 | 1.28 |
| 0.3 | 1.08 | 1.45 | 1.81 |
| 0.4 | 1.35 | 1.84 | 2.33 |
| 0.7 | 2.08 | 2.98 | 3.84 |
| 1.2 | 3.26 | 4.89 | 6.25 |
| 1.9 | 4.90 | 7.54 | 9.86 |
| 3.1 | 7.79 | 12.19 | 15.91 |
| 5.0 | 12.66 | 19.87 | 25.75 |
| 7.5 | 19.43 | 30.60 | 38.76 |
| 10.0 | 26.07 | 41.44 | 50.84 |
| 12.5 | 32.20 | 52.96 | 62.70 |
| 15.0 | 38.76 | 63.48 | 73.00 |
| 17.5 | 43.95 | 74.32 | 82.24 |
| 20.0 | 49.42 | 85.92 | 92.34 |

The mean squared displacement of Zn, in Å²:

| Time (ps) | 2240 K | 2560 K | 2880 K |
| --- | --- | --- | --- |
| 0.1 | 0.48 | 0.56 | 0.63 |
| 0.2 | 0.92 | 1.12 | 1.31 |
| 0.3 | 1.27 | 1.58 | 1.93 |
| 0.4 | 1.58 | 2.02 | 2.53 |
| 0.7 | 2.50 | 3.31 | 4.32 |
| 1.2 | 4.02 | 5.41 | 7.28 |
| 1.9 | 6.06 | 8.32 | 11.23 |
| 3.1 | 9.61 | 13.24 | 18.16 |
| 5.0 | 15.54 | 20.63 | 29.10 |
| 7.5 | 22.51 | 29.35 | 43.63 |
| 10.0 | 29.43 | 37.26 | 59.30 |
| 12.5 | 35.32 | 45.36 | 74.17 |
| 15.0 | 42.23 | 54.11 | 90.04 |
| 17.5 | 48.85 | 63.97 | 104.70 |
| 20.0 | 56.69 | 74.02 | 117.26 |

The mean squared displacement of Cd, in Å²:

| Time (ps) | 2240 K | 2560 K | 2880 K |
| --- | --- | --- | --- |
| 0.1 | 0.35 | 0.41 | 0.46 |
| 0.2 | 0.86 | 1.06 | 1.20 |
| 0.3 | 1.26 | 1.61 | 1.87 |
| 0.4 | 1.59 | 2.12 | 2.50 |
| 0.7 | 2.50 | 3.52 | 4.32 |
| 1.2 | 3.97 | 5.79 | 7.32 |
| 1.9 | 5.96 | 8.93 | 11.49 |
| 3.1 | 9.30 | 13.92 | 18.57 |
| 5.0 | 14.40 | 21.76 | 30.07 |
| 7.5 | 20.67 | 32.18 | 44.77 |
| 10.0 | 27.03 | 42.89 | 58.22 |
| 12.5 | 33.70 | 53.07 | 70.93 |
| 15.0 | 40.22 | 63.02 | 83.23 |
| 17.5 | 46.69 | 73.21 | 95.46 |
| 20.0 | 53.95 | 82.69 | 108.29 |

The mean squared displacement of Ba, in Å²:

| Time (ps) | 2240 K | 2560 K | 2880 K |
| --- | --- | --- | --- |
| 0.1 | 0.31 | 0.36 | 0.41 |
| 0.2 | 0.79 | 0.94 | 1.08 |
| 0.3 | 1.16 | 1.42 | 1.68 |
| 0.4 | 1.45 | 1.84 | 2.22 |
| 0.7 | 2.20 | 3.00 | 3.72 |
| 1.2 | 3.32 | 4.83 | 6.10 |
| 1.9 | 4.83 | 7.48 | 9.16 |
| 3.1 | 7.49 | 12.14 | 14.21 |
| 5.0 | 11.77 | 19.43 | 22.57 |
| 7.5 | 17.34 | 28.78 | 34.06 |
| 10.0 | 23.01 | 37.41 | 45.07 |
| 12.5 | 29.00 | 45.42 | 56.17 |
| 15.0 | 34.75 | 52.90 | 65.94 |
| 17.5 | 41.39 | 60.00 | 78.14 |
| 20.0 | 47.81 | 68.08 | 88.23 |

D is a sixth of the slope between a tenth and four tenths of the run, with an error from resampling the atoms. The table has it in 10⁻⁵ cm²/s, which is a tenth of an Å²/ps.

| Element | 2240 K | 2560 K | 2880 K |
| --- | --- | --- | --- |
| O | 5.22 ± 0.31 | 7.78 ± 0.48 | 11.04 ± 0.69 |
| Mg | 4.10 ± 0.43 | 7.32 ± 1.44 | 7.35 ± 0.63 |
| Zn | 4.50 ± 0.57 | 5.86 ± 0.94 | 9.94 ± 1.17 |
| Cd | 4.38 ± 0.44 | 6.79 ± 0.61 | 8.60 ± 0.94 |
| Ba | 4.00 ± 0.44 | 5.33 ± 0.50 | 7.29 ± 0.87 |

## Ionic conductivity

If the ions moved independently with their nominal charges, σ would be Σ N q² D / (V kT), which is 16.02 S/cm when q is in e, D in Å²/ps, V in Å³ and kT in eV. At 2240 K that is 16.02 × (120 × 2² × 0.5216 + 24 × 2² × 0.4096 + 24 × 2² × 0.4499 + 48 × 2² × 0.4378 + 24 × 2² × 0.3999)/(4243 × 0.1930) = 8.91 S/cm. Ions that are bound in a complex move together and carry less. So the second value uses the growth of the squared total dipole, Σ q r, between 1 and 3 ps, in the place of 6 t Σ N q² D. Its error is from five blocks.

| T (K) | Independent (S/cm) | Dipole's growth over 6 t V (e²/Å ps) | Together (S/cm) |
| --- | --- | --- | --- |
| 2240 | 8.91 ± 0.37 | 1.15e-1 ± 1.44e-2 | 9.53 ± 1.19 |
| 2560 | 11.26 ± 0.51 | 1.29e-1 ± 5.58e-2 | 9.40 ± 4.06 |
| 2880 | 13.41 ± 0.58 | 1.49e-1 ± 2.03e-2 | 9.59 ± 1.31 |

## Viscosity

The viscosity is V/kT times the integral of a shear stress's correlation with itself. Five independent shear stresses were followed, each in two halves of the run, and the error is the standard error of those ten. The table has the integral in mPa s against its upper limit.

| Limit (ps) | 2240 K | 2560 K | 2880 K |
| --- | --- | --- | --- |
| 0.2 | 2.66 ± 0.08 | 2.29 ± 0.17 | 1.90 ± 0.08 |
| 0.4 | 3.57 ± 0.18 | 2.64 ± 0.28 | 2.20 ± 0.15 |
| 0.6 | 4.23 ± 0.25 | 2.68 ± 0.36 | 2.39 ± 0.18 |
| 0.8 | 4.60 ± 0.28 | 2.71 ± 0.49 | 2.41 ± 0.20 |
| 1.0 | 4.90 ± 0.31 | 2.61 ± 0.58 | 2.49 ± 0.25 |
| 1.2 | 5.07 ± 0.37 | 2.55 ± 0.66 | 2.51 ± 0.31 |
| 1.4 | 5.08 ± 0.43 | 2.55 ± 0.72 | 2.49 ± 0.35 |
| 1.6 | 5.09 ± 0.53 | 2.53 ± 0.79 | 2.53 ± 0.37 |
| 1.8 | 4.99 ± 0.59 | 2.69 ± 0.85 | 2.57 ± 0.41 |
| 2.0 | 4.96 ± 0.61 | 2.60 ± 0.85 | 2.66 ± 0.43 |
| 2.2 | 4.90 ± 0.63 | 2.69 ± 0.83 | 2.62 ± 0.45 |
| 2.4 | 4.79 ± 0.65 | 2.80 ± 0.84 | 2.69 ± 0.46 |
| 2.6 | 4.62 ± 0.67 | 2.86 ± 0.92 | 2.77 ± 0.47 |
| 2.8 | 4.53 ± 0.71 | 2.68 ± 1.00 | 2.73 ± 0.51 |
| 3.0 | 4.47 ± 0.76 | 2.62 ± 1.03 | 2.71 ± 0.53 |
| 3.2 | 4.45 ± 0.81 | 2.64 ± 1.08 | 2.77 ± 0.55 |
| 3.4 | 4.53 ± 0.85 | 2.59 ± 1.15 | 2.77 ± 0.58 |
| 3.6 | 4.52 ± 0.96 | 2.55 ± 1.19 | 2.79 ± 0.62 |
| 3.8 | 4.48 ± 1.02 | 2.50 ± 1.15 | 2.87 ± 0.60 |
| 4.0 | 4.38 ± 1.08 | 2.43 ± 1.09 | 2.85 ± 0.59 |

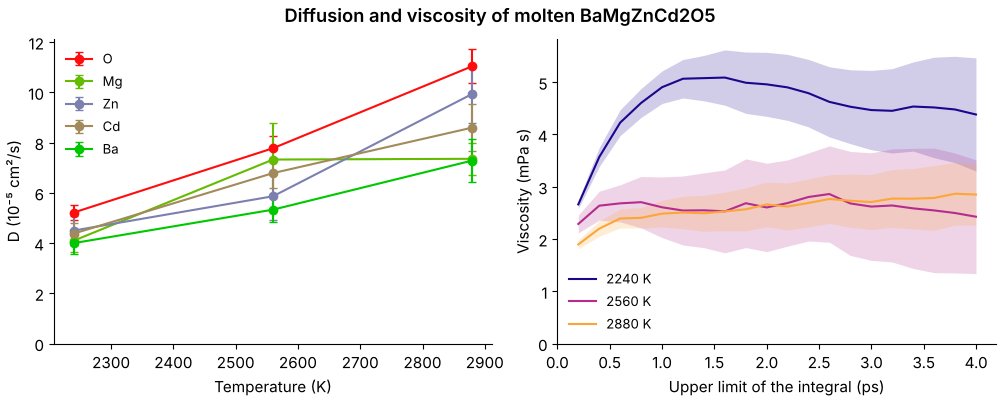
Each element's diffusion coefficient in molten BaMgZnCd2O5 against temperature (left), and the Green–Kubo integral of its shear stress with its standard error (right). Its noise grows with the limit, so a viscosity is read from the first stretch that rises by under 15%, if there is one, and leaves out any later drift.

Noise grows with the limit, so the value taken is the mean over the first stretch, from 0.6, 1, 1.4 or 2 ps to twice that, in which the integral rises by under 15%. Half that stretch's change is added to its error in quadrature. Failing such a stretch the last is used, and gives only a lower limit if the rise is larger than the error. At 2240 K it is 5.01 ± 0.47 mPa s, from 1 to 2 ps. At 2560 K it is 2.64 ± 0.53 mPa s, from 0.6 to 1.2 ps. At 2880 K it is 2.45 ± 0.24 mPa s, from 0.6 to 1.2 ps.
